# The orderings of MgAlAt5 on framework F3

The nominal charges in MgAlAt5 are Mg +2, Al +3 and At -1. This lists ways in which its elements can be arranged on one framework, each relaxed, atoms and cell together. These energies come from the open learned potential PET-MAD (pet-mad-s v1.6.0), an open potential that learned r²SCAN, not from DFT, and are for static structures at zero pressure.

Framework F3 was taken from state S7. In its cell of 28 atoms, Mg and Al share sites, which gives 70 arrangements. With the shared sites taken as alike it has space group C2/c, and 4 symmetry operations map the cell on itself. Symmetry leaves 22 distinct ones, and all were relaxed. In 1 the atoms left the framework as they relaxed.

The mean cell, in Å and degrees: a 11.223, b 11.245, c 12.615, α 103.4, β 105.2, γ 116.4
Its other atoms, in fractional coordinates:
At 0.564 0.570 0.999
At 0.929 0.434 0.499
At 0.214 0.289 0.673
At 0.790 0.004 0.996
At 0.171 0.335 0.335
At 0.959 0.352 0.839
At 0.985 0.882 0.341
At 0.503 0.165 0.832
At 0.493 0.210 0.497
At 0.881 0.456 0.171
At 0.005 0.844 0.669
At 0.513 0.110 0.159
At 0.614 0.539 0.327
At 0.004 0.789 0.002
At 0.711 0.997 0.502
At 0.285 0.710 0.823
At 0.547 0.647 0.659
At 0.325 0.664 0.166
At 0.215 0.214 0.003
At 0.288 0.788 0.500
The shared sites:
1 0.264 0.454 0.948
2 0.238 0.545 0.560
3 0.521 0.321 0.059
4 0.989 0.683 0.448
5 0.458 0.415 0.455
6 0.035 0.580 0.041
7 0.960 0.006 0.544
8 0.541 0.996 0.953

Each line gives the elements on the shared sites in that order, the space group before relaxing if it isn't P1, the number of arrangements that symmetry makes the same as this one, the relaxed volume in Å³/atom, and the energy in meV per atom above the lowest state of MgAlAt5 that the search found. 

Al Al Mg Mg Al Al Mg Mg, P-1, ×2, 45.33, +57.5
Mg Mg Mg Mg Al Al Al Al, C2/c, ×1, 44.90, +4.6
Al Mg Mg Al Mg Al Al Mg, Cc, ×2, 44.56, +65.9
Mg Al Mg Al Mg Al Mg Al, C2, ×2, 44.55, +53.1
Mg Mg Mg Al Al Al Mg Al, ×4, 45.45, +17.1
Mg Al Mg Al Mg Al Al Mg, ×4, 44.51, +64.7
Al Mg Mg Al Mg Al Mg Al, ×4, 45.82, +49.7
Al Al Al Al Mg Mg Mg Mg, C2/c, ×1, 44.88, +95.4
Al Al Al Mg Mg Al Mg Mg, ×4, 45.13, +76.6
Al Mg Mg Mg Mg Al Al Al, ×4, 44.88, +37.2
Al Mg Mg Al Al Al Mg Mg, ×4, 44.98, +43.3
Mg Mg Al Al Al Al Mg Mg, P-1, ×2, 46.05, +27.7
Al Al Mg Al Mg Al Mg Mg, ×4, 48.77, +51.0, left the framework
Al Mg Mg Mg Al Al Al Mg, ×4, 44.26, +34.0
Al Mg Al Mg Mg Al Mg Al, C2, ×2, 45.02, +79.7
Al Al Mg Mg Mg Al Al Mg, ×4, 44.99, +55.4
Al Mg Mg Mg Al Al Mg Al, ×4, 45.25, +34.2
Al Al Mg Mg Mg Al Mg Al, ×4, 45.77, +49.1
Al Al Mg Al Mg Mg Mg Al, ×4, 45.36, +66.1
Mg Al Mg Al Al Al Mg Mg, ×4, 45.44, +54.6
Al Mg Al Al Mg Al Mg Mg, ×4, 45.09, +73.6
Al Mg Mg Al Al Mg Mg Al, Cc, ×2, 47.16, +32.7

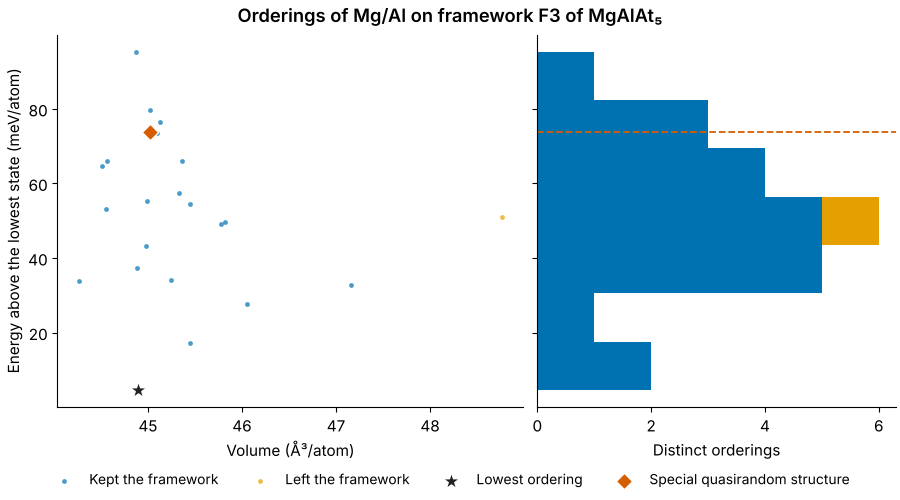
The 22 distinct orderings of Mg/Al in the 28-atom cell of framework F3 lie from +4.6 to +95.4 meV/atom once relaxed. The special quasirandom structure lies at +73.7. The mean over all arrangements is +50.8. In 1 the atoms left the framework.
